# The search for the structures of Rb3Li2Tl2Ag2Sb9O27

The nominal charges in Rb3Li2Tl2Ag2Sb9O27 are Rb +1, Li +1, Tl +1, Ag +1, Sb +5 and O -2. A search relaxed 34185 starts, in cells of up to 45 atoms, and found 3949 distinct states, numbered from the lowest. These energies come from a learned interatomic potential, not from DFT, and are for static structures at zero pressure. They are in meV per atom above the lowest state. A structure is given by its space group, its conventional cell in Å and degrees, and one atom of each site, with its Wyckoff position and fractional coordinates. Wave vectors and meshes refer to the primitive cell that was calculated, which isn't always the one printed. An atom's neighbours are those within 1.2 times the distance of its nearest, with each distance scaled by the two atoms' covalent radii, and any within the sum of those radii.

## The course of the search

Of the states, 161 lie within 5 meV/atom of the lowest, 572 within 10, 1667 within 25, 2287 within 50 and 2502 within 100. After the first search, 3 more lineages each began from starts of their own, and then all were merged. Before the merger the first search ended at +19.8 meV/atom, and the others at +0.7, 0.0 and 0.0. No start reached the lowest state directly: it came from changing or reordering another. Within 50 meV/atom of it, starts reached 2287 states, 1623 of them only once and 238 twice. By the Chao1 estimate about 5507 more in that range were missed.

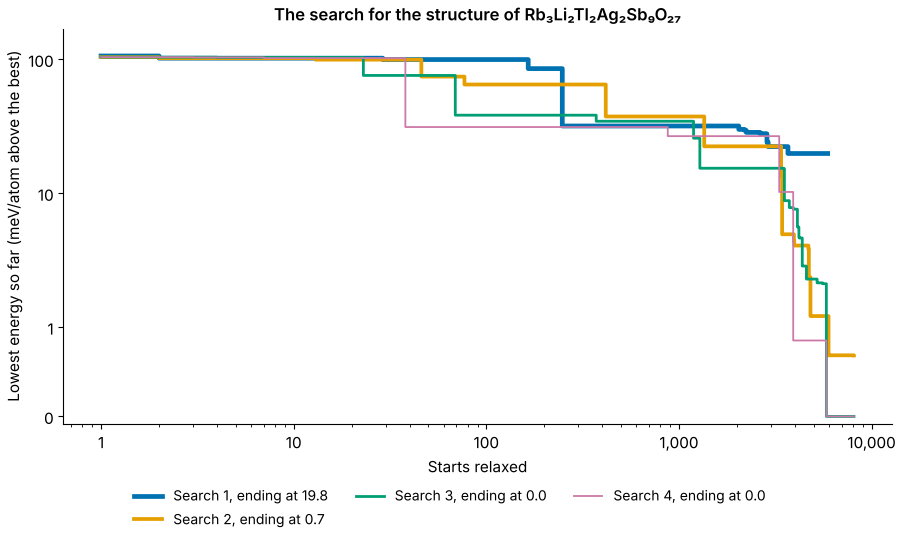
The lowest energy against the number of starts in 4 independent searches, which ended at 19.8, 0.7, 0.0 and 0.0 meV/atom above the lowest state. They were then merged, and 3,960 more starts, not shown, found nothing lower. The energy axis is linear up to 1 meV/atom and logarithmic above.

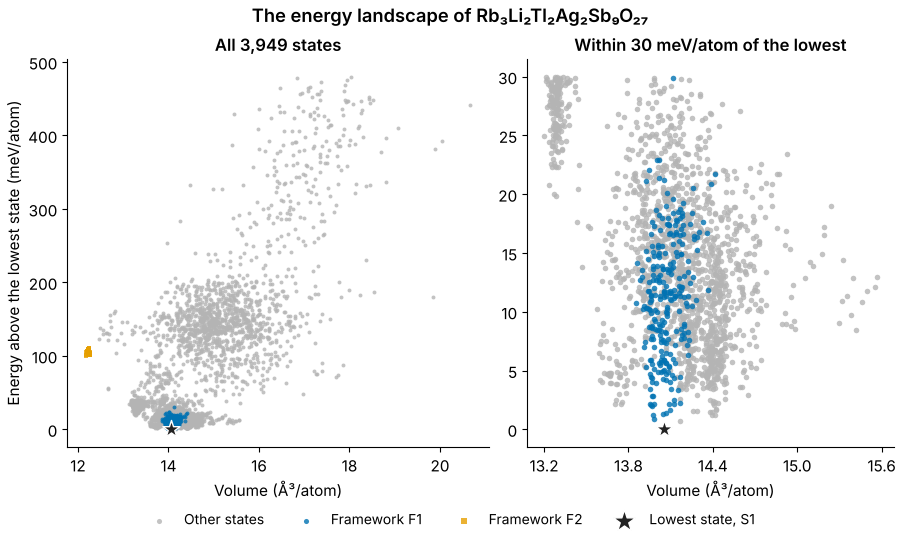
The energy and volume of the 3,949 states that the search relaxed fully, of which 1,867 lie within 30 meV/atom of the lowest. The lowest, S1, has space group P1 and 14.06 Å³/atom. Only the lower starts were followed to the end, so high states are under-counted. A framework's colour marks any state that loosely matches its geometry, in a cell of any size.

## The low-lying structures

S1, with 45 atoms in the cell that was calculated:
P1; a 8.011, b 8.177, c 10.531, α 72.9, β 84.9, γ 73.6
Rb 0.494 0.606 0.494
Rb 0.295 0.203 0.714
Rb 0.749 0.471 0.236
Li 0.690 0.995 0.563
Li 0.331 0.176 0.393
Tl 0.011 0.343 0.967
Tl 0.766 0.955 0.256
Ag 0.979 0.844 0.042
Ag 0.196 0.747 0.816
Sb 0.451 0.875 0.034
Sb 0.686 0.751 0.823
Sb 0.916 0.630 0.604
Sb 0.123 0.532 0.374
Sb 0.344 0.429 0.144
Sb 0.574 0.310 0.930
Sb 0.805 0.191 0.716
Sb 0.016 0.081 0.486
Sb 0.220 0.982 0.251
O 0.197 0.987 0.063
O 0.467 0.863 0.224
O 0.467 0.116 0.959
O 0.433 0.848 0.854
O 0.708 0.776 0.003
O 0.690 0.999 0.736
O 0.666 0.740 0.638
O 0.942 0.663 0.781
O 0.909 0.884 0.512
O 0.874 0.611 0.424
O 0.162 0.550 0.553
O 0.129 0.776 0.298
O 0.094 0.539 0.183
O 0.370 0.412 0.339
O 0.420 0.639 0.107
O 0.330 0.458 0.951
O 0.586 0.286 0.122
O 0.686 0.505 0.905
O 0.572 0.349 0.736
O 0.814 0.147 0.912
O 0.919 0.382 0.695
O 0.778 0.224 0.520
O 0.037 0.035 0.683
O 0.116 0.283 0.456
O 0.985 0.124 0.291
O 0.257 0.954 0.446
O 0.292 0.200 0.215
Rb has 8 or 9 O at 2.75–3.33 Å; Li has 4 O at 1.83–2.10 Å; Tl has 6 O at 2.61–2.94 Å; Ag has 4 or 5 O at 2.37–2.88 Å; Sb has 6 O at 1.90–2.04 Å.
Volume 14.06 Å³/atom. Energy 0.0 meV/atom.
By those neighbours, the Rb polyhedra share edges and faces with one another and form isolated groups; no two Li share an anion; no two Tl share an anion; no two Ag share an anion; the Sb polyhedra share corners and edges with one another and form sheets. All the bonds between cations and anions together form a three-dimensional network.

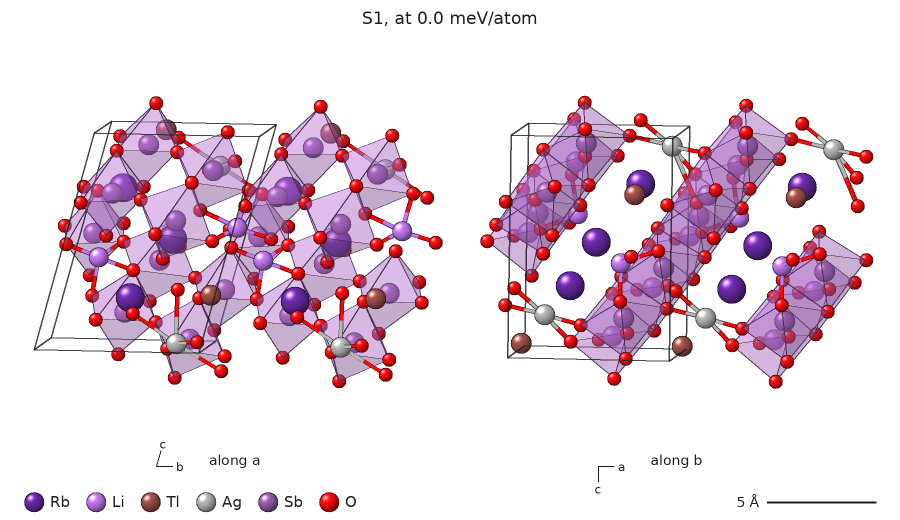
S1, at 0.0 meV/atom, seen along a (left) and along b (right), with its conventional cell outlined. Polyhedra are drawn round Sb, and the bonds of Rb and Tl are left out.

S2, with 45 atoms in the cell that was calculated:
P1; a 8.016, b 8.178, c 10.509, α 72.9, β 85.0, γ 73.7
Rb 0.984 0.843 0.024
Rb 0.264 0.708 0.759
Rb 0.524 0.572 0.500
Li 0.689 0.000 0.600
Li 0.329 0.184 0.431
Tl 0.247 0.228 0.738
Tl 0.693 0.988 0.287
Ag 0.822 0.429 0.181
Ag 0.039 0.331 0.955
Sb 0.443 0.866 0.064
Sb 0.672 0.747 0.848
Sb 0.895 0.646 0.619
Sb 0.101 0.549 0.389
Sb 0.330 0.429 0.170
Sb 0.566 0.302 0.960
Sb 0.795 0.197 0.741
Sb 0.003 0.097 0.507
Sb 0.212 0.986 0.278
O 0.207 0.032 0.082
O 0.447 0.828 0.258
O 0.560 0.056 0.043
O 0.433 0.896 0.871
O 0.686 0.716 0.042
O 0.733 0.972 0.783
O 0.648 0.767 0.653
O 0.922 0.634 0.813
O 0.908 0.893 0.543
O 0.856 0.631 0.438
O 0.144 0.565 0.570
O 0.099 0.796 0.301
O 0.076 0.513 0.213
O 0.352 0.440 0.355
O 0.333 0.673 0.086
O 0.310 0.398 0.991
O 0.585 0.331 0.140
O 0.590 0.540 0.883
O 0.548 0.308 0.771
O 0.820 0.196 0.929
O 0.881 0.405 0.691
O 0.760 0.222 0.547
O 0.033 0.057 0.703
O 0.108 0.295 0.482
O 0.981 0.143 0.311
O 0.241 0.955 0.474
O 0.329 0.179 0.258
Rb has 7 or 8 O at 2.73–3.29 Å (uncounted ones from 3.32); Li has 4 O at 1.84–2.10 Å; Tl has 6 or 8 O at 2.60–3.19 Å; Ag has 4 O at 2.38–2.48 Å; Sb has 6 O at 1.91–2.03 Å.
Volume 14.04 Å³/atom. Energy 0.0 meV/atom.
By those neighbours, the Rb polyhedra share faces with one another and form isolated groups; no two Li share an anion; no two Tl share an anion; no two Ag share an anion; the Sb polyhedra share corners and edges with one another and form sheets. All the bonds between cations and anions together form a three-dimensional network.

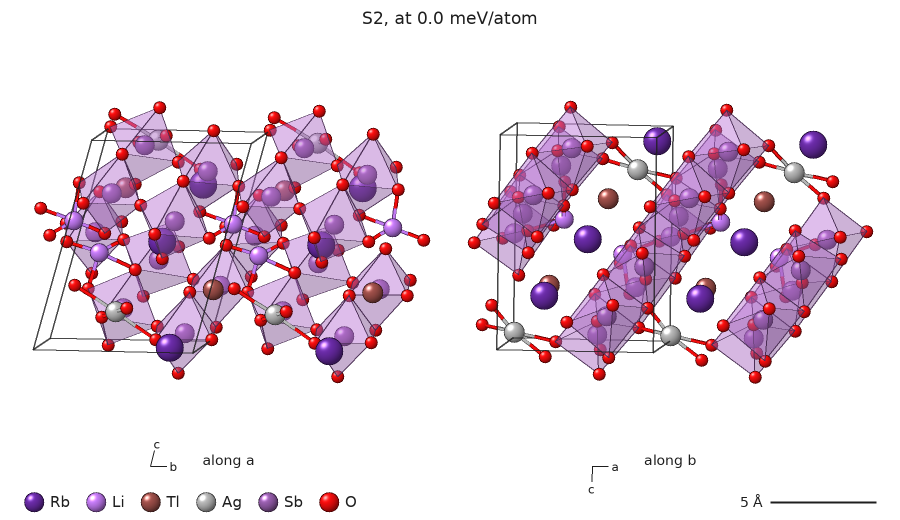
S2, at 0.0 meV/atom, seen along a (left) and along b (right), with its conventional cell outlined. Polyhedra are drawn round Sb, and the bonds of Rb and Tl are left out.

S3, with 45 atoms in the cell that was calculated:
P1; a 8.070, b 9.011, c 10.104, α 105.7, β 91.4, γ 114.2
Rb 0.203 0.389 0.702
Rb 0.490 0.946 0.981
Rb 0.483 0.340 0.985
Li 0.997 0.604 0.789
Li 0.011 0.930 0.784
Tl 0.232 0.791 0.639
Tl 0.823 0.381 0.333
Ag 0.888 0.071 0.348
Ag 0.788 0.706 0.324
Sb 0.973 0.829 0.036
Sb 0.333 0.053 0.343
Sb 0.696 0.277 0.652
Sb 0.986 0.495 0.025
Sb 0.349 0.719 0.325
Sb 0.713 0.949 0.643
Sb 0.984 0.164 0.023
Sb 0.335 0.385 0.339
Sb 0.692 0.611 0.653
O 0.241 0.220 0.447
O 0.863 0.816 0.598
O 0.081 0.926 0.232
O 0.551 0.410 0.715
O 0.135 0.033 0.977
O 0.571 0.180 0.463
O 0.820 0.614 0.075
O 0.421 0.217 0.233
O 0.870 0.400 0.829
O 0.255 0.878 0.444
O 0.856 0.491 0.607
O 0.101 0.595 0.217
O 0.558 0.071 0.710
O 0.130 0.706 0.974
O 0.594 0.843 0.448
O 0.816 0.277 0.056
O 0.426 0.894 0.231
O 0.879 0.058 0.823
O 0.255 0.562 0.443
O 0.854 0.155 0.588
O 0.090 0.263 0.221
O 0.553 0.749 0.705
O 0.144 0.373 0.977
O 0.577 0.508 0.459
O 0.820 0.955 0.072
O 0.435 0.548 0.230
O 0.864 0.732 0.833
Rb has 5 to 7 O at 2.71–3.21 Å (uncounted ones from 3.25); Li has 4 O at 1.84–1.97 Å; Tl has 3 or 7 O at 2.29–2.97 Å (uncounted ones from 2.86); Ag has 6 O at 2.39–2.85 Å; Sb has 6 O at 1.93–2.03 Å.
Volume 14.17 Å³/atom. Energy +0.7 meV/atom.
By those neighbours, the Rb polyhedra share corners and edges with one another and form isolated groups; the Li polyhedra share corners with one another and form isolated groups; no two Tl share an anion; the Ag polyhedra share edges with one another and form isolated groups; the Sb polyhedra share corners and edges with one another and form sheets. All the bonds between cations and anions together form a three-dimensional network.

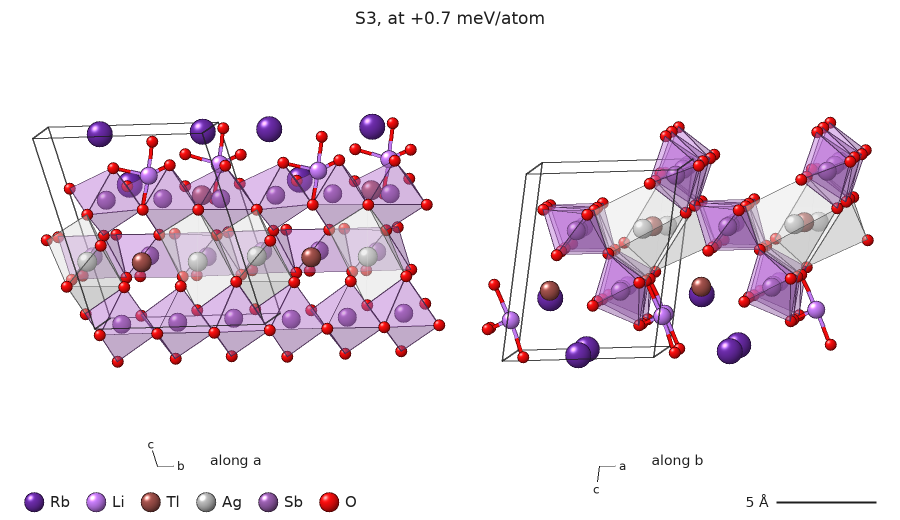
S3, at +0.7 meV/atom, seen along a (left) and along b (right), with its conventional cell outlined. Polyhedra are drawn round Ag and Sb, and the bonds of Rb and Tl are left out.

S4, with 45 atoms in the cell that was calculated:
P1; a 8.018, b 8.199, c 10.431, α 72.8, β 85.4, γ 73.8
Rb 0.133 0.423 0.356
Rb 0.411 0.290 0.101
Rb 0.664 0.162 0.843
Li 0.263 0.879 0.004
Li 0.630 0.688 0.162
Tl 0.598 0.702 0.846
Tl 0.888 0.549 0.630
Ag 0.959 0.018 0.522
Ag 0.186 0.912 0.294
Sb 0.468 0.010 0.517
Sb 0.707 0.892 0.307
Sb 0.938 0.786 0.083
Sb 0.142 0.682 0.852
Sb 0.354 0.573 0.623
Sb 0.578 0.447 0.409
Sb 0.814 0.335 0.190
Sb 0.036 0.239 0.966
Sb 0.243 0.132 0.734
O 0.723 0.909 0.490
O 0.789 0.336 0.001
O 0.038 0.987 0.050
O 0.956 0.777 0.277
O 0.998 0.213 0.786
O 0.253 0.877 0.827
O 0.178 0.650 0.049
O 0.214 0.097 0.557
O 0.469 0.762 0.608
O 0.374 0.526 0.822
O 0.450 0.988 0.335
O 0.670 0.657 0.354
O 0.587 0.417 0.602
O 0.688 0.904 0.111
O 0.860 0.570 0.132
O 0.824 0.310 0.386
O 0.911 0.826 0.888
O 0.044 0.482 0.882
O 0.065 0.232 0.158
O 0.120 0.729 0.654
O 0.236 0.381 0.647
O 0.284 0.136 0.923
O 0.342 0.613 0.427
O 0.474 0.254 0.429
O 0.493 0.040 0.696
O 0.569 0.478 0.211
O 0.739 0.124 0.237
Rb has 8 or 9 O at 2.70–3.30 Å; Li has 4 O at 1.84–2.08 Å; Tl has 6 O at 2.62–3.07 Å; Ag has 4 or 5 O at 2.38–2.72 Å; Sb has 6 O at 1.91–2.03 Å.
Volume 13.98 Å³/atom. Energy +0.9 meV/atom.
By those neighbours, the Rb polyhedra share edges and faces with one another and form isolated groups; no two Li share an anion; no two Tl share an anion; no two Ag share an anion; the Sb polyhedra share corners and edges with one another and form sheets. All the bonds between cations and anions together form a three-dimensional network.

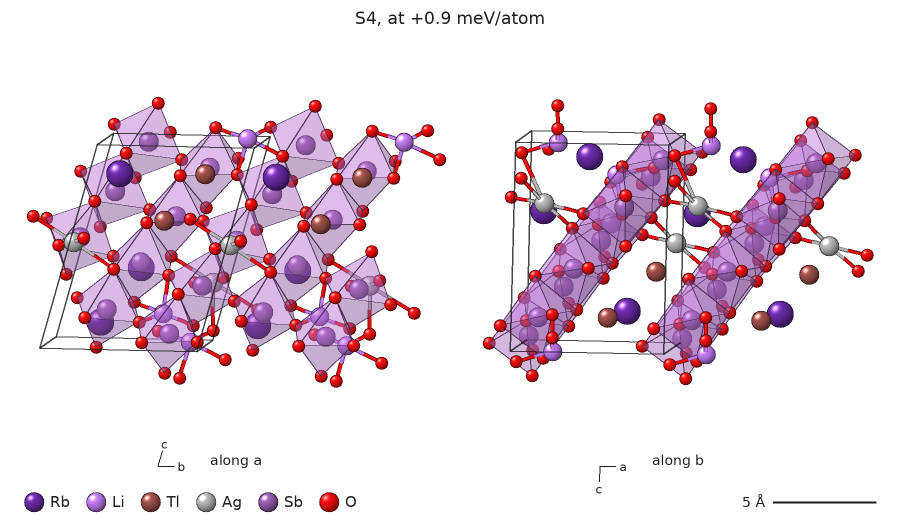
S4, at +0.9 meV/atom, seen along a (left) and along b (right), with its conventional cell outlined. Polyhedra are drawn round Sb, and the bonds of Rb and Tl are left out.

S5, with 45 atoms in the cell that was calculated:
P1; a 8.057, b 8.198, c 10.360, α 72.9, β 85.8, γ 74.1
Rb 0.251 0.722 0.737
Rb 0.510 0.589 0.479
Rb 0.043 0.329 0.967
Li 0.657 0.002 0.577
Li 0.286 0.193 0.420
Tl 0.328 0.178 0.727
Tl 0.768 0.464 0.214
Ag 0.732 0.967 0.289
Ag 0.957 0.865 0.060
Sb 0.448 0.875 0.063
Sb 0.674 0.750 0.847
Sb 0.882 0.643 0.617
Sb 0.100 0.546 0.391
Sb 0.338 0.434 0.173
Sb 0.564 0.310 0.957
Sb 0.777 0.201 0.730
Sb 0.977 0.099 0.496
Sb 0.210 0.988 0.276
O 0.446 0.123 0.972
O 0.466 0.895 0.248
O 0.702 0.785 0.027
O 0.426 0.843 0.884
O 0.445 0.627 0.152
O 0.665 0.005 0.755
O 0.634 0.746 0.658
O 0.918 0.671 0.797
O 0.879 0.895 0.530
O 0.852 0.650 0.422
O 0.127 0.546 0.581
O 0.177 0.756 0.343
O 0.094 0.570 0.192
O 0.345 0.404 0.371
O 0.195 0.972 0.090
O 0.331 0.464 0.979
O 0.574 0.270 0.156
O 0.677 0.503 0.939
O 0.545 0.356 0.758
O 0.795 0.153 0.930
O 0.872 0.401 0.699
O 0.738 0.231 0.532
O 0.005 0.057 0.694
O 0.059 0.311 0.452
O 0.962 0.106 0.301
O 0.226 0.978 0.471
O 0.247 0.223 0.226
Rb has 8 O at 2.70–3.26 Å (uncounted ones from 3.36); Li has 4 O at 1.84–2.07 Å; Tl has 6 O at 2.60–3.10 Å (uncounted ones from 3.19); Ag has 4 or 5 O at 2.39–2.68 Å; Sb has 6 O at 1.90–2.04 Å.
Volume 13.97 Å³/atom. Energy +1.2 meV/atom.
By those neighbours, the Rb polyhedra share edges and faces with one another and form isolated groups; no two Li share an anion; no two Tl share an anion; no two Ag share an anion; the Sb polyhedra share corners and edges with one another and form sheets. All the bonds between cations and anions together form a three-dimensional network.

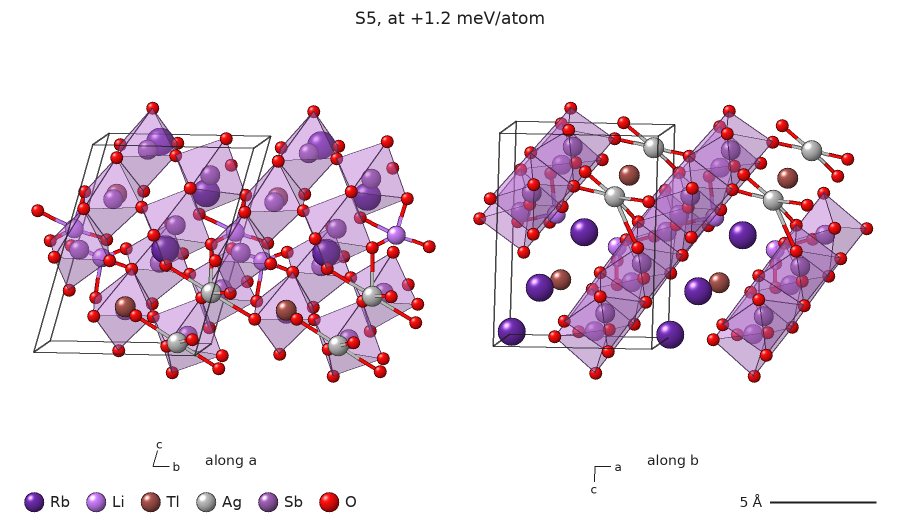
S5, at +1.2 meV/atom, seen along a (left) and along b (right), with its conventional cell outlined. Polyhedra are drawn round Sb, and the bonds of Rb and Tl are left out.

S6, with 45 atoms in the cell that was calculated:
P1; a 8.461, b 9.014, c 9.500, α 86.8, β 80.7, γ 65.0
Rb 0.486 0.302 0.011
Rb 0.226 0.149 0.307
Rb 0.490 0.710 0.031
Li 0.012 0.982 0.256
Li 0.623 0.450 0.630
Tl 0.149 0.570 0.315
Tl 0.767 0.772 0.701
Ag 0.901 0.048 0.663
Ag 0.927 0.391 0.662
Sb 0.986 0.180 0.995
Sb 0.697 0.271 0.363
Sb 0.311 0.406 0.669
Sb 0.986 0.510 0.000
Sb 0.699 0.604 0.360
Sb 0.310 0.742 0.665
Sb 0.984 0.844 0.996
Sb 0.696 0.937 0.360
Sb 0.320 0.070 0.670
O 0.836 0.045 0.435
O 0.227 0.950 0.557
O 0.893 0.200 0.203
O 0.401 0.199 0.776
O 0.831 0.076 0.955
O 0.545 0.322 0.546
O 0.143 0.279 0.035
O 0.573 0.158 0.284
O 0.079 0.489 0.792
O 0.822 0.384 0.453
O 0.230 0.278 0.557
O 0.899 0.529 0.205
O 0.412 0.528 0.770
O 0.826 0.411 0.957
O 0.546 0.654 0.546
O 0.146 0.613 0.032
O 0.577 0.490 0.282
O 0.080 0.823 0.792
O 0.831 0.714 0.436
O 0.225 0.614 0.562
O 0.898 0.867 0.204
O 0.402 0.862 0.775
O 0.824 0.742 0.971
O 0.547 0.986 0.544
O 0.136 0.949 0.049
O 0.571 0.825 0.282
O 0.081 0.151 0.789
Rb has 6 O at 2.72–3.12 Å; Li has 4 O at 1.82–2.09 Å; Tl has 5 O at 2.53–3.00 Å (uncounted ones from 3.09); Ag has 4 or 5 O at 2.31–2.75 Å (uncounted ones from 2.79); Sb has 6 O at 1.93–2.05 Å.
Volume 14.40 Å³/atom. Energy +1.2 meV/atom.
By those neighbours, the Rb polyhedra share corners and edges with one another and form isolated groups; no two Li share an anion; the Tl polyhedra share corners with one another and form isolated groups; the Ag polyhedra share corners with one another and form isolated groups; the Sb polyhedra share corners and edges with one another and form sheets. All the bonds between cations and anions together form a three-dimensional network.

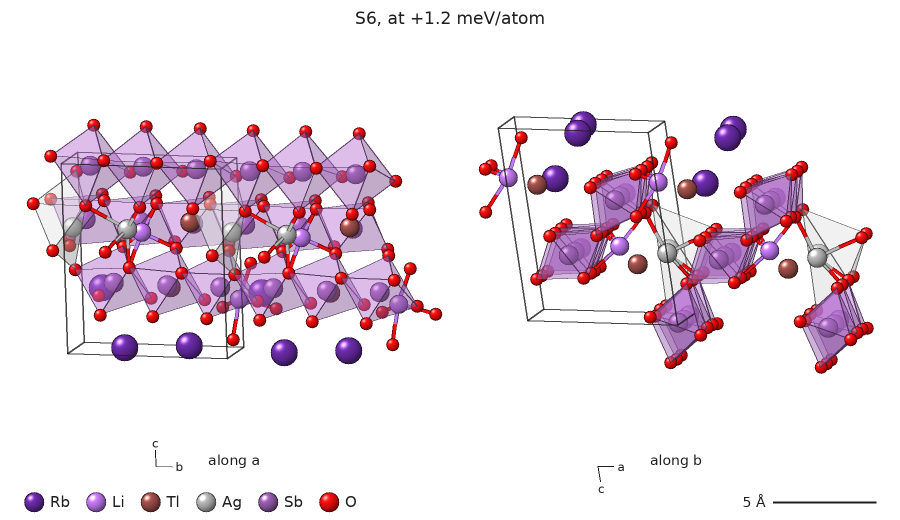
S6, at +1.2 meV/atom, seen along a (left) and along b (right), with its conventional cell outlined. Polyhedra are drawn round Ag and Sb where four to nine neighbours enclose it, and the bonds of Rb and Tl are left out.

S7, with 45 atoms in the cell that was calculated:
P1; a 8.044, b 9.013, c 10.143, α 110.6, β 91.7, γ 107.6
Rb 0.522 0.350 0.012
Rb 0.779 0.774 0.310
Rb 0.512 0.944 0.037
Li 0.995 0.073 0.258
Li 0.379 0.984 0.632
Tl 0.855 0.403 0.316
Tl 0.240 0.598 0.702
Ag 0.107 0.221 0.665
Ag 0.075 0.841 0.662
Sb 0.014 0.799 0.001
Sb 0.305 0.024 0.367
Sb 0.696 0.250 0.668
Sb 0.020 0.469 0.999
Sb 0.301 0.686 0.359
Sb 0.689 0.912 0.670
Sb 0.023 0.135 0.995
Sb 0.313 0.359 0.363
Sb 0.684 0.577 0.674
O 0.168 0.184 0.438
O 0.770 0.722 0.561
O 0.106 0.912 0.209
O 0.602 0.428 0.778
O 0.176 0.992 0.958
O 0.459 0.136 0.549
O 0.859 0.605 0.038
O 0.431 0.191 0.286
O 0.927 0.360 0.793
O 0.180 0.856 0.455
O 0.778 0.397 0.562
O 0.104 0.571 0.206
O 0.593 0.094 0.771
O 0.179 0.670 0.973
O 0.457 0.803 0.546
O 0.862 0.270 0.032
O 0.426 0.859 0.286
O 0.924 0.025 0.790
O 0.174 0.515 0.436
O 0.777 0.058 0.560
O 0.117 0.244 0.202
O 0.600 0.767 0.779
O 0.178 0.329 0.956
O 0.454 0.471 0.550
O 0.869 0.952 0.052
O 0.436 0.529 0.286
O 0.918 0.697 0.797
Rb has 6 or 7 O at 2.74–3.26 Å; Li has 4 O at 1.82–2.09 Å; Tl has 4 or 5 O at 2.52–2.94 Å (uncounted ones from 3.03); Ag has 4 or 5 O at 2.30–2.74 Å (uncounted ones from 2.80); Sb has 6 O at 1.93–2.05 Å.
Volume 14.42 Å³/atom. Energy +1.2 meV/atom.
By those neighbours, the Rb polyhedra share corners and edges with one another and form isolated groups; no two Li share an anion; the Tl polyhedra share corners with one another and form isolated groups; the Ag polyhedra share corners with one another and form isolated groups; the Sb polyhedra share corners and edges with one another and form sheets. All the bonds between cations and anions together form a three-dimensional network.

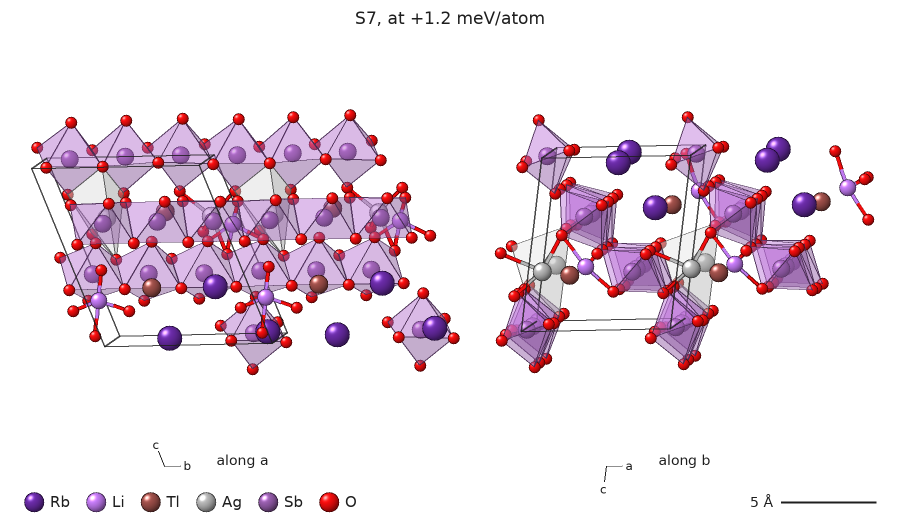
S7, at +1.2 meV/atom, seen along a (left) and along b (right), with its conventional cell outlined. Polyhedra are drawn round Ag and Sb where four to nine neighbours enclose it, and the bonds of Rb and Tl are left out.

S8, with 45 atoms in the cell that was calculated:
P1; a 7.977, b 8.176, c 10.585, α 72.8, β 84.7, γ 73.4
Rb 0.015 0.343 0.987
Rb 0.289 0.204 0.717
Rb 0.735 0.477 0.249
Li 0.689 0.996 0.563
Li 0.335 0.174 0.392
Tl 0.765 0.952 0.261
Tl 0.484 0.609 0.515
Ag 0.977 0.847 0.044
Ag 0.195 0.746 0.817
Sb 0.451 0.875 0.033
Sb 0.685 0.751 0.823
Sb 0.915 0.629 0.604
Sb 0.125 0.529 0.374
Sb 0.346 0.428 0.145
Sb 0.574 0.310 0.930
Sb 0.804 0.191 0.715
Sb 0.016 0.080 0.487
Sb 0.224 0.977 0.254
O 0.196 0.987 0.065
O 0.471 0.860 0.223
O 0.465 0.117 0.959
O 0.430 0.849 0.854
O 0.708 0.774 0.002
O 0.688 0.000 0.735
O 0.662 0.741 0.637
O 0.941 0.663 0.779
O 0.910 0.883 0.511
O 0.876 0.611 0.425
O 0.164 0.549 0.553
O 0.128 0.775 0.298
O 0.093 0.537 0.185
O 0.373 0.410 0.338
O 0.416 0.641 0.106
O 0.327 0.456 0.953
O 0.589 0.286 0.120
O 0.679 0.508 0.900
O 0.568 0.349 0.736
O 0.813 0.147 0.909
O 0.917 0.382 0.691
O 0.778 0.223 0.520
O 0.037 0.033 0.682
O 0.119 0.280 0.457
O 0.987 0.123 0.292
O 0.260 0.950 0.447
O 0.293 0.198 0.214
Rb has 8 or 9 O at 2.74–3.22 Å; Li has 4 O at 1.83–2.09 Å; Tl has 5 or 6 O at 2.63–3.14 Å (uncounted ones from 3.16); Ag has 4 or 5 O at 2.37–2.88 Å; Sb has 6 O at 1.90–2.03 Å.
Volume 14.04 Å³/atom. Energy +1.3 meV/atom.
By those neighbours, the Rb polyhedra share corners and edges with one another and form isolated groups; no two Li share an anion; no two Tl share an anion; no two Ag share an anion; the Sb polyhedra share corners and edges with one another and form sheets. All the bonds between cations and anions together form a three-dimensional network.

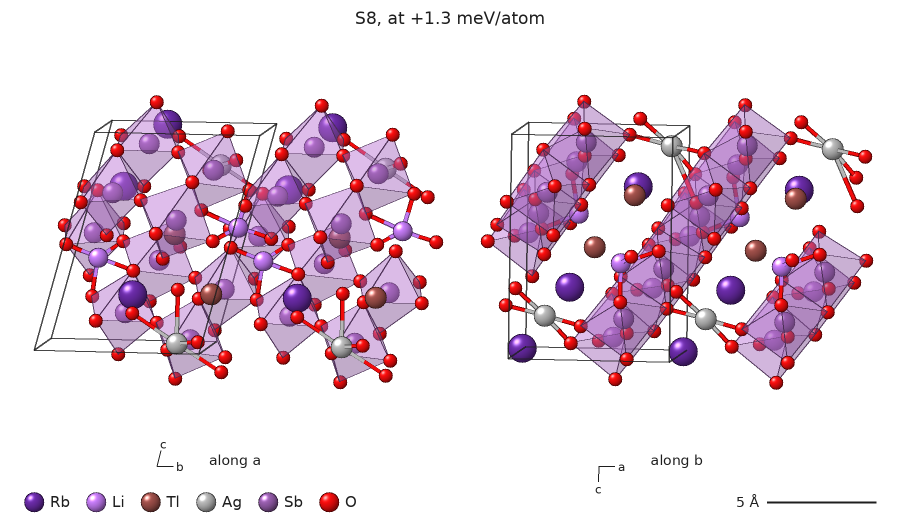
S8, at +1.3 meV/atom, seen along a (left) and along b (right), with its conventional cell outlined. Polyhedra are drawn round Sb, and the bonds of Rb and Tl are left out.

S9, with 45 atoms in the cell that was calculated:
P1; a 8.031, b 8.172, c 10.499, α 73.0, β 85.0, γ 73.9
Rb 0.121 0.420 0.371
Rb 0.856 0.555 0.634
Rb 0.656 0.154 0.855
Li 0.464 0.763 0.782
Li 0.825 0.580 0.954
Tl 0.384 0.809 0.088
Tl 0.409 0.283 0.126
Ag 0.957 0.008 0.532
Ag 0.175 0.909 0.306
Sb 0.466 0.007 0.522
Sb 0.700 0.880 0.311
Sb 0.932 0.777 0.093
Sb 0.141 0.675 0.860
Sb 0.349 0.565 0.629
Sb 0.576 0.446 0.415
Sb 0.807 0.326 0.200
Sb 0.034 0.226 0.972
Sb 0.237 0.128 0.741
O 0.719 0.911 0.490
O 0.786 0.346 0.005
O 0.022 0.983 0.047
O 0.953 0.775 0.282
O 0.993 0.207 0.792
O 0.245 0.873 0.835
O 0.168 0.635 0.057
O 0.211 0.091 0.564
O 0.464 0.758 0.609
O 0.377 0.534 0.825
O 0.444 0.979 0.342
O 0.689 0.637 0.387
O 0.581 0.407 0.609
O 0.685 0.889 0.120
O 0.868 0.553 0.136
O 0.819 0.296 0.394
O 0.899 0.801 0.899
O 0.040 0.474 0.891
O 0.057 0.214 0.166
O 0.118 0.722 0.664
O 0.235 0.375 0.652
O 0.280 0.145 0.922
O 0.340 0.610 0.433
O 0.466 0.252 0.436
O 0.487 0.020 0.706
O 0.567 0.472 0.221
O 0.720 0.122 0.233
Rb has 8 or 9 O at 2.75–3.30 Å; Li has 4 O at 1.83–2.10 Å; Tl has 6 O at 2.62–3.06 Å; Ag has 4 O at 2.38–2.47 Å; Sb has 6 O at 1.92–2.03 Å.
Volume 14.06 Å³/atom. Energy +1.4 meV/atom.
By those neighbours, the Rb polyhedra share corners and edges with one another and form isolated groups; no two Li share an anion; the Tl polyhedra share corners and edges with one another and form chains; no two Ag share an anion; the Sb polyhedra share corners and edges with one another and form sheets. All the bonds between cations and anions together form a three-dimensional network.

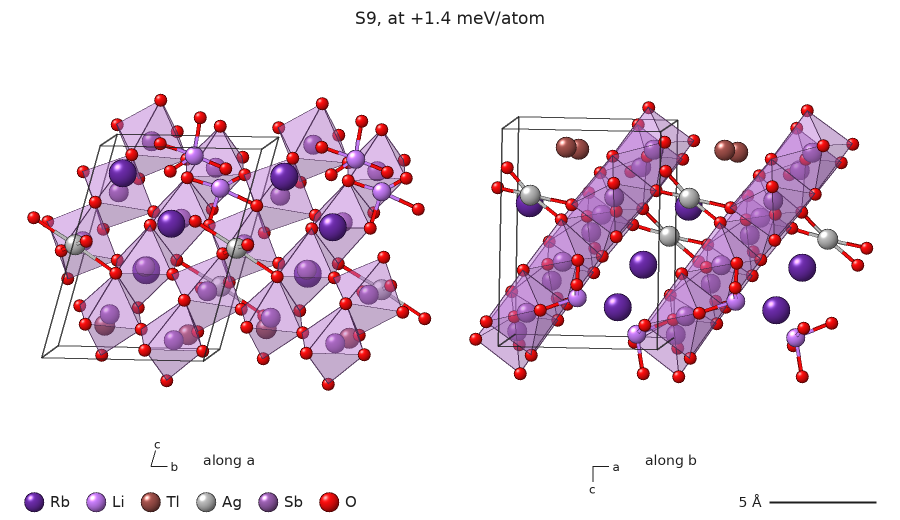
S9, at +1.4 meV/atom, seen along a (left) and along b (right), with its conventional cell outlined. Polyhedra are drawn round Sb, and the bonds of Rb and Tl are left out.

S10, with 45 atoms in the cell that was calculated:
P1; a 8.377, b 9.017, c 9.500, α 87.7, β 81.2, γ 65.9
Rb 0.478 0.319 0.010
Rb 0.226 0.143 0.299
Rb 0.490 0.718 0.017
Li 0.006 0.986 0.244
Li 0.614 0.463 0.621
Tl 0.780 0.081 0.686
Tl 0.138 0.571 0.302
Ag 0.928 0.357 0.648
Ag 0.871 0.720 0.669
Sb 0.985 0.180 0.988
Sb 0.692 0.275 0.349
Sb 0.305 0.408 0.658
Sb 0.975 0.514 0.987
Sb 0.689 0.610 0.353
Sb 0.299 0.749 0.656
Sb 0.977 0.846 0.987
Sb 0.693 0.939 0.356
Sb 0.323 0.067 0.665
O 0.835 0.052 0.417
O 0.226 0.952 0.549
O 0.892 0.205 0.195
O 0.540 0.327 0.535
O 0.823 0.076 0.960
O 0.212 0.615 0.554
O 0.136 0.290 0.029
O 0.566 0.157 0.276
O 0.400 0.207 0.769
O 0.815 0.392 0.442
O 0.230 0.271 0.550
O 0.881 0.545 0.193
O 0.402 0.535 0.759
O 0.819 0.406 0.947
O 0.532 0.657 0.534
O 0.136 0.617 0.020
O 0.570 0.491 0.270
O 0.069 0.825 0.782
O 0.824 0.718 0.436
O 0.069 0.486 0.779
O 0.892 0.863 0.195
O 0.398 0.863 0.768
O 0.819 0.742 0.944
O 0.555 0.993 0.544
O 0.132 0.951 0.042
O 0.563 0.829 0.279
O 0.085 0.148 0.786
Rb has 6 or 8 O at 2.71–3.32 Å (uncounted ones from 3.33); Li has 4 O at 1.82–2.12 Å; Tl has 5 or 6 O at 2.52–2.89 Å; Ag has 4 or 5 O at 2.26–2.68 Å; Sb has 6 O at 1.94–2.05 Å.
Volume 14.38 Å³/atom. Energy +1.4 meV/atom.
By those neighbours, the Rb polyhedra share corners and edges with one another and form chains; no two Li share an anion; no two Tl share an anion; the Ag polyhedra share corners with one another and form isolated groups; the Sb polyhedra share corners and edges with one another and form sheets. All the bonds between cations and anions together form a three-dimensional network.

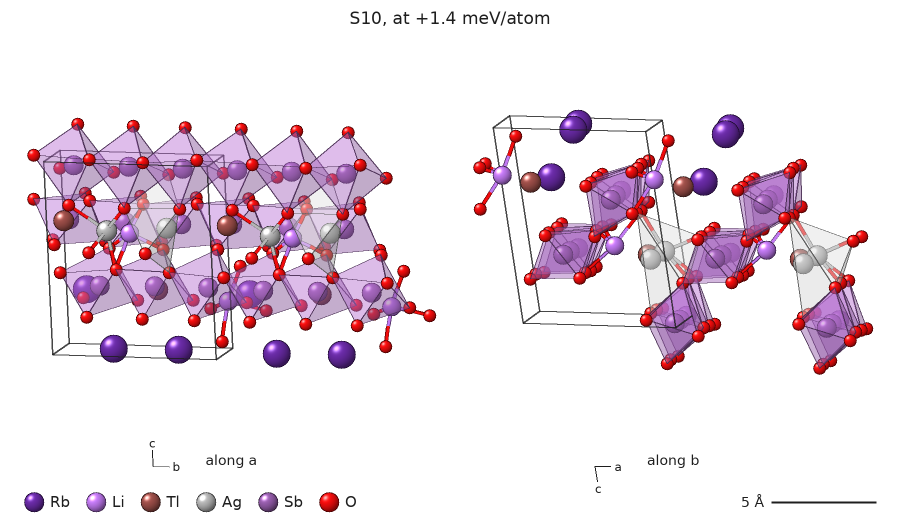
S10, at +1.4 meV/atom, seen along a (left) and along b (right), with its conventional cell outlined. Polyhedra are drawn round Ag and Sb where four to nine neighbours enclose it, and the bonds of Rb and Tl are left out.

S11, with 45 atoms in the cell that was calculated:
P1; a 7.673, b 9.014, c 10.195, α 68.9, β 80.1, γ 84.8
Rb 0.527 0.581 0.983
Rb 0.508 0.161 0.967
Rb 0.793 0.918 0.684
Li 0.996 0.140 0.744
Li 0.380 0.598 0.364
Tl 0.855 0.522 0.683
Tl 0.237 0.248 0.302
Ag 0.082 0.555 0.328
Ag 0.110 0.918 0.330
Sb 0.018 0.199 0.001
Sb 0.311 0.322 0.635
Sb 0.695 0.414 0.329
Sb 0.020 0.534 0.996
Sb 0.303 0.660 0.634
Sb 0.689 0.756 0.327
Sb 0.024 0.862 0.003
Sb 0.310 0.988 0.637
Sb 0.691 0.086 0.328
O 0.169 0.193 0.569
O 0.780 0.867 0.437
O 0.109 0.280 0.792
O 0.600 0.302 0.221
O 0.177 0.005 0.042
O 0.456 0.387 0.447
O 0.859 0.392 0.963
O 0.437 0.116 0.713
O 0.924 0.455 0.202
O 0.181 0.535 0.543
O 0.780 0.199 0.438
O 0.104 0.609 0.789
O 0.593 0.633 0.228
O 0.182 0.343 0.027
O 0.459 0.718 0.451
O 0.864 0.727 0.962
O 0.428 0.452 0.712
O 0.926 0.790 0.207
O 0.176 0.868 0.554
O 0.778 0.536 0.434
O 0.117 0.941 0.798
O 0.603 0.971 0.221
O 0.178 0.666 0.042
O 0.462 0.056 0.455
O 0.871 0.063 0.947
O 0.434 0.780 0.713
O 0.924 0.120 0.204
Rb has 6 or 7 O at 2.72–3.15 Å; Li has 4 O at 1.82–2.10 Å; Tl has 5 or 6 O at 2.55–3.03 Å; Ag has 5 O at 2.30–2.73 Å; Sb has 6 O at 1.94–2.07 Å.
Volume 14.39 Å³/atom. Energy +1.5 meV/atom.
By those neighbours, the Rb polyhedra share corners and edges with one another and form isolated groups; no two Li share an anion; no two Tl share an anion; the Ag polyhedra share corners with one another and form isolated groups; the Sb polyhedra share corners and edges with one another and form sheets. All the bonds between cations and anions together form a three-dimensional network.

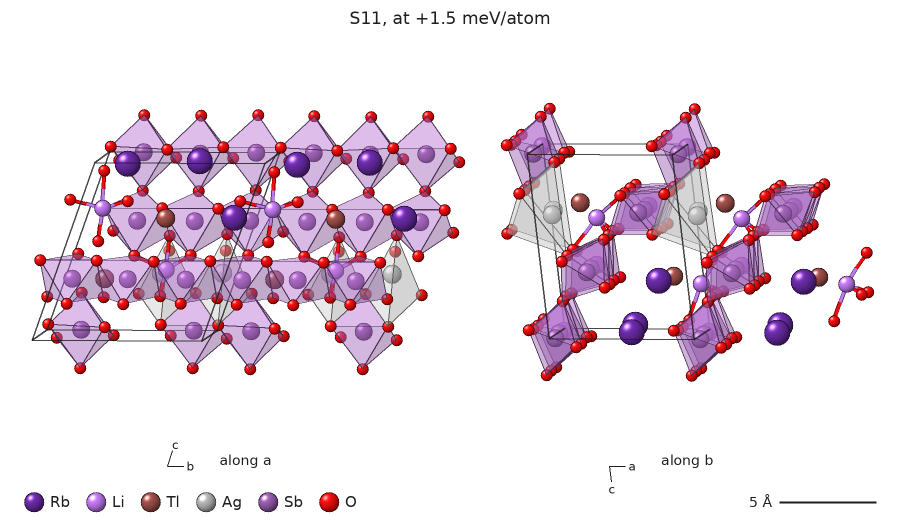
S11, at +1.5 meV/atom, seen along a (left) and along b (right), with its conventional cell outlined. Polyhedra are drawn round Ag and Sb, and the bonds of Rb and Tl are left out.

S12, with 45 atoms in the cell that was calculated:
P1; a 7.907, b 9.016, c 10.202, α 111.1, β 91.1, γ 107.1
Rb 0.529 0.354 0.018
Rb 0.789 0.780 0.313
Rb 0.510 0.944 0.036
Li 0.998 0.068 0.251
Li 0.376 0.995 0.630
Tl 0.153 0.212 0.688
Tl 0.848 0.409 0.322
Ag 0.073 0.833 0.656
Ag 0.238 0.593 0.705
Sb 0.020 0.800 0.992
Sb 0.314 0.026 0.359
Sb 0.702 0.250 0.667
Sb 0.024 0.473 0.999
Sb 0.301 0.690 0.362
Sb 0.683 0.912 0.674
Sb 0.019 0.138 0.000
Sb 0.308 0.362 0.368
Sb 0.677 0.576 0.675
O 0.163 0.177 0.425
O 0.763 0.719 0.562
O 0.123 0.911 0.196
O 0.602 0.428 0.779
O 0.179 0.996 0.955
O 0.469 0.137 0.540
O 0.865 0.612 0.035
O 0.440 0.200 0.287
O 0.933 0.358 0.792
O 0.179 0.863 0.449
O 0.779 0.399 0.563
O 0.109 0.579 0.204
O 0.588 0.100 0.771
O 0.184 0.661 0.950
O 0.451 0.809 0.550
O 0.859 0.277 0.034
O 0.436 0.857 0.285
O 0.915 0.022 0.798
O 0.169 0.524 0.445
O 0.786 0.057 0.566
O 0.110 0.249 0.205
O 0.588 0.765 0.780
O 0.182 0.331 0.966
O 0.439 0.468 0.559
O 0.869 0.952 0.054
O 0.437 0.531 0.293
O 0.919 0.696 0.791
Rb has 6 or 7 O at 2.72–3.11 Å; Li has 4 O at 1.83–2.11 Å; Tl has 5 O at 2.51–2.90 Å; Ag has 4 O at 2.31–2.68 Å; Sb has 6 O at 1.94–2.06 Å.
Volume 14.26 Å³/atom. Energy +1.5 meV/atom.
By those neighbours, the Rb polyhedra share corners and edges with one another and form isolated groups; no two Li share an anion; no two Tl share an anion; no two Ag share an anion; the Sb polyhedra share corners and edges with one another and form sheets. All the bonds between cations and anions together form a three-dimensional network.

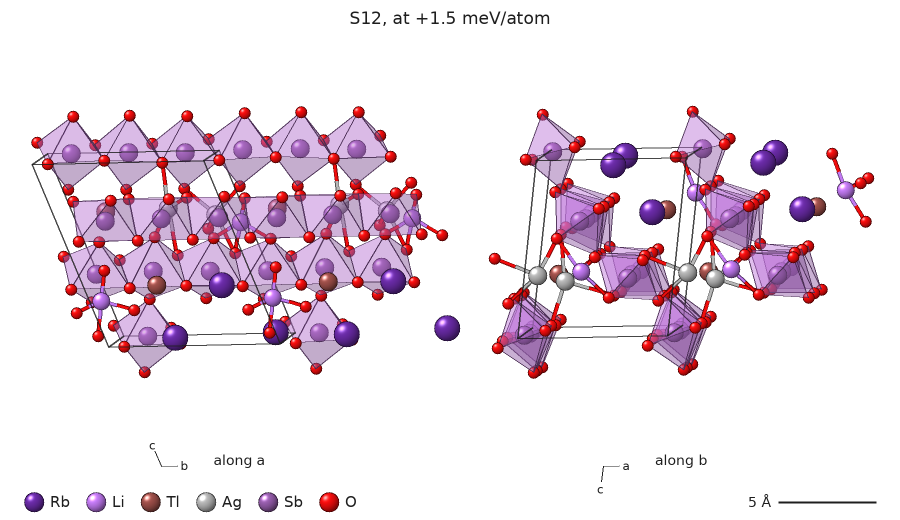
S12, at +1.5 meV/atom, seen along a (left) and along b (right), with its conventional cell outlined. Polyhedra are drawn round Sb, and the bonds of Rb and Tl are left out.

S13, with 45 atoms in the cell that was calculated:
P1; a 8.425, b 9.018, c 9.526, α 86.2, β 81.0, γ 64.1
Rb 0.479 0.310 0.014
Rb 0.220 0.147 0.311
Rb 0.493 0.714 0.034
Li 0.010 0.978 0.249
Li 0.624 0.445 0.629
Tl 0.850 0.081 0.685
Tl 0.148 0.567 0.315
Ag 0.929 0.388 0.657
Ag 0.767 0.760 0.701
Sb 0.989 0.180 0.996
Sb 0.694 0.272 0.357
Sb 0.309 0.409 0.665
Sb 0.979 0.514 0.992
Sb 0.698 0.604 0.360
Sb 0.312 0.744 0.665
Sb 0.982 0.845 0.994
Sb 0.698 0.934 0.364
Sb 0.331 0.066 0.675
O 0.842 0.041 0.422
O 0.232 0.955 0.561
O 0.891 0.203 0.200
O 0.406 0.202 0.777
O 0.828 0.080 0.962
O 0.542 0.323 0.540
O 0.141 0.284 0.036
O 0.566 0.158 0.286
O 0.071 0.493 0.785
O 0.825 0.379 0.447
O 0.234 0.274 0.558
O 0.884 0.543 0.196
O 0.412 0.525 0.768
O 0.823 0.411 0.951
O 0.547 0.650 0.546
O 0.140 0.611 0.027
O 0.571 0.495 0.281
O 0.081 0.829 0.792
O 0.834 0.706 0.442
O 0.221 0.621 0.560
O 0.894 0.860 0.200
O 0.415 0.853 0.776
O 0.820 0.750 0.948
O 0.566 0.980 0.556
O 0.137 0.945 0.051
O 0.564 0.831 0.290
O 0.092 0.149 0.795
Rb has 6 or 7 O at 2.73–3.17 Å; Li has 4 O at 1.83–2.14 Å; Tl has 5 or 6 O at 2.51–3.03 Å; Ag has 5 O at 2.33–2.82 Å; Sb has 6 O at 1.94–2.06 Å.
Volume 14.28 Å³/atom. Energy +1.6 meV/atom.
By those neighbours, the Rb polyhedra share corners and edges with one another and form isolated groups; no two Li share an anion; no two Tl share an anion; the Ag polyhedra share corners with one another and form isolated groups; the Sb polyhedra share corners and edges with one another and form sheets. All the bonds between cations and anions together form a three-dimensional network.

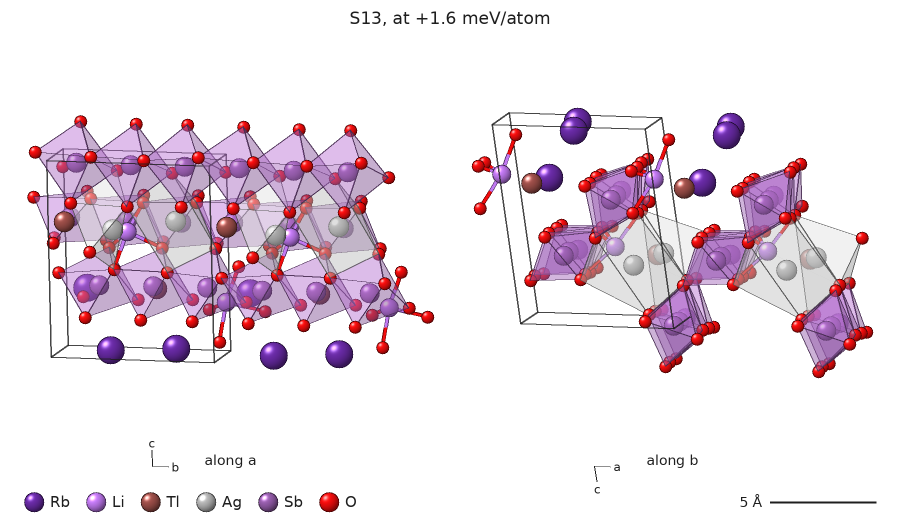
S13, at +1.6 meV/atom, seen along a (left) and along b (right), with its conventional cell outlined. Polyhedra are drawn round Ag and Sb, and the bonds of Rb and Tl are left out.

S14, with 45 atoms in the cell that was calculated:
P1; a 8.165, b 8.179, c 10.368, α 84.9, β 72.6, γ 73.8
Rb 0.472 0.112 0.416
Rb 0.711 0.576 0.913
Rb 0.851 0.325 0.174
Li 0.240 0.535 0.244
Li 0.626 0.754 0.561
Tl 0.202 0.588 0.928
Tl 0.377 0.262 0.106
Ag 0.992 0.033 0.495
Ag 0.099 0.820 0.713
Sb 0.993 0.525 0.502
Sb 0.120 0.272 0.701
Sb 0.234 0.038 0.915
Sb 0.328 0.853 0.159
Sb 0.432 0.651 0.394
Sb 0.552 0.410 0.607
Sb 0.681 0.153 0.804
Sb 0.785 0.945 0.037
Sb 0.879 0.753 0.277
O 0.110 0.278 0.510
O 0.701 0.187 0.990
O 0.039 0.927 0.946
O 0.271 0.030 0.718
O 0.805 0.991 0.218
O 0.132 0.745 0.186
O 0.379 0.814 0.961
O 0.889 0.778 0.466
O 0.232 0.555 0.421
O 0.472 0.625 0.196
O 0.000 0.521 0.690
O 0.339 0.338 0.649
O 0.582 0.418 0.411
O 0.085 0.273 0.898
O 0.436 0.136 0.894
O 0.681 0.161 0.611
O 0.181 0.075 0.115
O 0.526 0.963 0.129
O 0.770 0.908 0.852
O 0.280 0.881 0.358
O 0.628 0.758 0.372
O 0.855 0.705 0.098
O 0.403 0.659 0.592
O 0.745 0.521 0.577
O 0.983 0.509 0.313
O 0.558 0.399 0.796
O 0.926 0.162 0.729
Rb has 7 or 9 O at 2.71–3.23 Å (uncounted ones from 3.32); Li has 4 O at 1.84–2.14 Å; Tl has 4 or 6 O at 2.38–3.05 Å; Ag has 5 or 6 O at 2.40–2.83 Å; Sb has 6 O at 1.91–2.07 Å.
Volume 14.10 Å³/atom. Energy +1.6 meV/atom.
By those neighbours, the Rb polyhedra share edges with one another and form isolated groups; no two Li share an anion; no two Tl share an anion; the Ag polyhedra share corners with one another and form isolated groups; the Sb polyhedra share corners and edges with one another and form sheets. All the bonds between cations and anions together form a three-dimensional network.

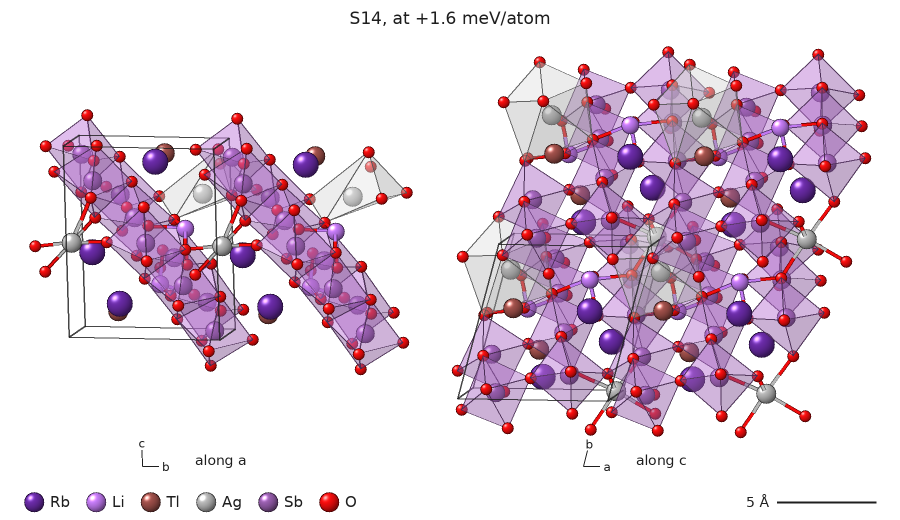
S14, at +1.6 meV/atom, seen along a (left) and along c (right), with its conventional cell outlined. Polyhedra are drawn round Ag and Sb where four to nine neighbours enclose it, and the bonds of Rb and Tl are left out.

S15, with 45 atoms in the cell that was calculated:
P1; a 7.726, b 9.012, c 9.777, α 104.8, β 97.3, γ 94.1
Rb 0.914 0.247 0.384
Rb 0.161 0.101 0.677
Rb 0.168 0.682 0.654
Li 0.298 0.035 0.058
Li 0.688 0.500 0.427
Tl 0.432 0.644 0.984
Tl 0.817 0.849 0.370
Ag 0.602 0.976 0.026
Ag 0.577 0.342 0.021
Sb 0.988 0.173 0.020
Sb 0.379 0.278 0.324
Sb 0.664 0.394 0.689
Sb 0.989 0.502 0.019
Sb 0.368 0.611 0.324
Sb 0.663 0.730 0.689
Sb 0.988 0.832 0.019
Sb 0.371 0.944 0.329
Sb 0.657 0.064 0.692
O 0.495 0.089 0.234
O 0.502 0.896 0.732
O 0.218 0.216 0.144
O 0.815 0.558 0.634
O 0.906 0.027 0.129
O 0.579 0.333 0.478
O 0.074 0.311 0.912
O 0.252 0.128 0.405
O 0.758 0.460 0.893
O 0.511 0.433 0.249
O 0.817 0.224 0.651
O 0.222 0.551 0.139
O 0.506 0.560 0.715
O 0.902 0.362 0.132
O 0.571 0.670 0.481
O 0.077 0.644 0.910
O 0.252 0.457 0.404
O 0.760 0.789 0.894
O 0.502 0.766 0.250
O 0.505 0.234 0.732
O 0.220 0.884 0.141
O 0.817 0.898 0.655
O 0.903 0.692 0.127
O 0.564 0.002 0.487
O 0.087 0.981 0.917
O 0.246 0.791 0.406
O 0.752 0.125 0.901
Rb has 6 O at 2.75–3.07 Å; Li has 4 O at 1.83–2.08 Å; Tl has 5 O at 2.52–3.02 Å (uncounted ones from 3.10); Ag has 5 O at 2.30–2.77 Å; Sb has 6 O at 1.93–2.05 Å.
Volume 14.42 Å³/atom. Energy +1.6 meV/atom.
By those neighbours, the Rb polyhedra share corners and edges with one another and form isolated groups; no two Li share an anion; the Tl polyhedra share corners with one another and form isolated groups; the Ag polyhedra share corners with one another and form isolated groups; the Sb polyhedra share corners and edges with one another and form sheets. All the bonds between cations and anions together form a three-dimensional network.

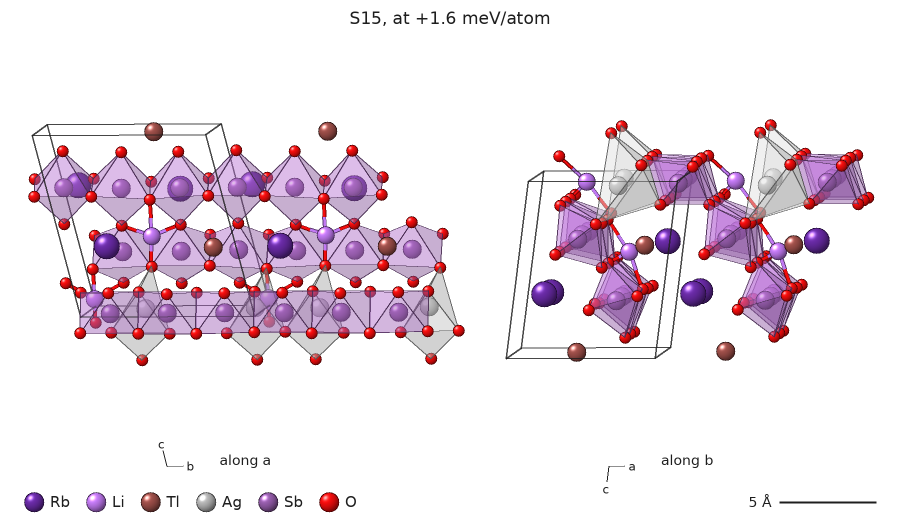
S15, at +1.6 meV/atom, seen along a (left) and along b (right), with its conventional cell outlined. Polyhedra are drawn round Ag and Sb, and the bonds of Rb and Tl are left out.

S16, with 45 atoms in the cell that was calculated:
P1; a 7.704, b 9.013, c 10.127, α 69.5, β 80.4, γ 85.8
Rb 0.489 0.816 0.029
Rb 0.224 0.060 0.306
Rb 0.472 0.413 0.018
Li 0.002 0.833 0.256
Li 0.618 0.053 0.630
Tl 0.135 0.452 0.317
Tl 0.744 0.375 0.700
Ag 0.886 0.714 0.664
Ag 0.923 0.087 0.660
Sb 0.979 0.115 0.000
Sb 0.689 0.325 0.358
Sb 0.302 0.561 0.666
Sb 0.976 0.447 0.997
Sb 0.680 0.655 0.362
Sb 0.308 0.888 0.670
Sb 0.973 0.782 0.993
Sb 0.694 0.988 0.363
Sb 0.307 0.228 0.671
O 0.814 0.116 0.452
O 0.218 0.440 0.561
O 0.885 0.373 0.203
O 0.394 0.348 0.777
O 0.815 0.640 0.954
O 0.540 0.926 0.546
O 0.135 0.258 0.037
O 0.559 0.528 0.282
O 0.079 0.183 0.796
O 0.819 0.454 0.434
O 0.219 0.778 0.556
O 0.875 0.707 0.200
O 0.391 0.676 0.777
O 0.822 0.976 0.955
O 0.540 0.260 0.548
O 0.130 0.592 0.034
O 0.562 0.864 0.286
O 0.069 0.524 0.791
O 0.827 0.782 0.436
O 0.226 0.108 0.560
O 0.893 0.033 0.208
O 0.407 0.012 0.770
O 0.818 0.301 0.969
O 0.537 0.590 0.548
O 0.126 0.914 0.051
O 0.568 0.192 0.285
O 0.073 0.859 0.789
Rb has 6 or 8 O at 2.75–3.36 Å (uncounted ones from 3.34); Li has 4 O at 1.83–2.08 Å; Tl has 5 O at 2.50–2.99 Å; Ag has 4 O at 2.29–2.73 Å (uncounted ones from 2.74); Sb has 6 O at 1.93–2.05 Å.
Volume 14.43 Å³/atom. Energy +1.7 meV/atom.
By those neighbours, the Rb polyhedra share corners and edges with one another and form chains; no two Li share an anion; the Tl polyhedra share corners with one another and form isolated groups; the Ag polyhedra share corners with one another and form isolated groups; the Sb polyhedra share corners and edges with one another and form sheets. All the bonds between cations and anions together form a three-dimensional network.

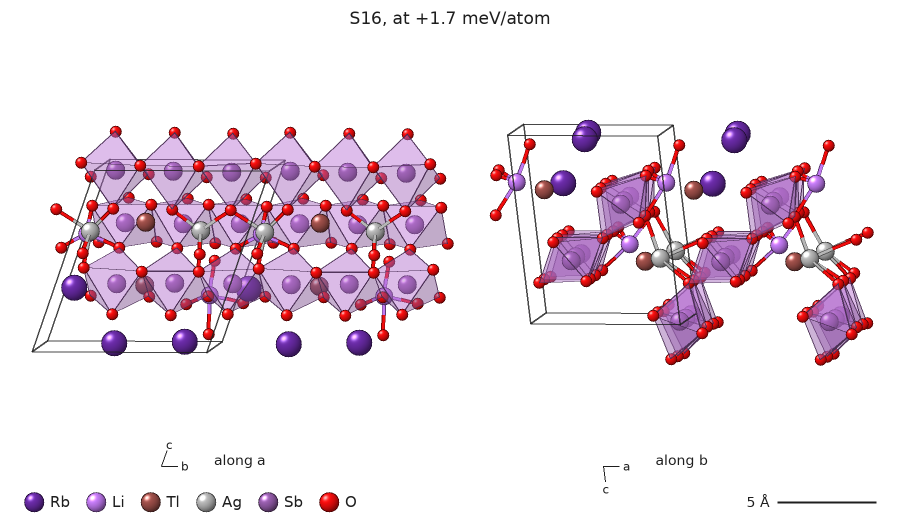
S16, at +1.7 meV/atom, seen along a (left) and along b (right), with its conventional cell outlined. Polyhedra are drawn round Sb, and the bonds of Rb and Tl are left out.

S20, with 45 atoms in the cell that was calculated:
P1; a 8.147, b 9.043, c 9.593, α 71.9, β 88.8, γ 67.8
Rb 0.515 0.801 0.037
Rb 0.512 0.183 0.034
Rb 0.767 0.311 0.287
Li 0.005 0.953 0.660
Li 0.355 0.832 0.678
Tl 0.868 0.592 0.333
Tl 0.862 0.927 0.324
Ag 0.153 0.241 0.682
Ag 0.240 0.522 0.699
Sb 0.034 0.002 0.986
Sb 0.311 0.782 0.373
Sb 0.685 0.552 0.679
Sb 0.026 0.336 0.993
Sb 0.299 0.118 0.374
Sb 0.679 0.891 0.675
Sb 0.037 0.670 0.984
Sb 0.313 0.451 0.366
Sb 0.676 0.226 0.675
O 0.764 0.068 0.555
O 0.162 0.967 0.458
O 0.151 0.894 0.190
O 0.188 0.806 0.921
O 0.592 0.716 0.791
O 0.437 0.674 0.574
O 0.455 0.591 0.303
O 0.878 0.542 0.043
O 0.923 0.439 0.787
O 0.758 0.403 0.554
O 0.157 0.318 0.439
O 0.131 0.231 0.198
O 0.189 0.135 0.938
O 0.602 0.044 0.795
O 0.433 0.006 0.572
O 0.443 0.930 0.302
O 0.883 0.869 0.041
O 0.926 0.778 0.777
O 0.756 0.736 0.555
O 0.163 0.642 0.440
O 0.150 0.567 0.187
O 0.188 0.462 0.938
O 0.599 0.378 0.795
O 0.439 0.341 0.564
O 0.446 0.254 0.302
O 0.877 0.199 0.042
O 0.926 0.105 0.777
Rb has 7 or 8 O at 2.69–3.22 Å (uncounted ones from 3.26); Li has 3 or 4 O at 1.91–2.30 Å (uncounted ones from 2.35); Tl has 6 or 7 O at 2.62–3.07 Å (uncounted ones from 3.16); Ag has 4 O at 2.23–2.60 Å; Sb has 6 O at 1.93–2.05 Å.
Volume 13.74 Å³/atom. Energy +2.1 meV/atom.
By those neighbours, the Rb polyhedra share edges and faces with one another and form chains; no two Li share an anion; the Tl polyhedra share edges with one another and form isolated groups; no two Ag share an anion; the Sb polyhedra share corners and edges with one another and form sheets. All the bonds between cations and anions together form a three-dimensional network.

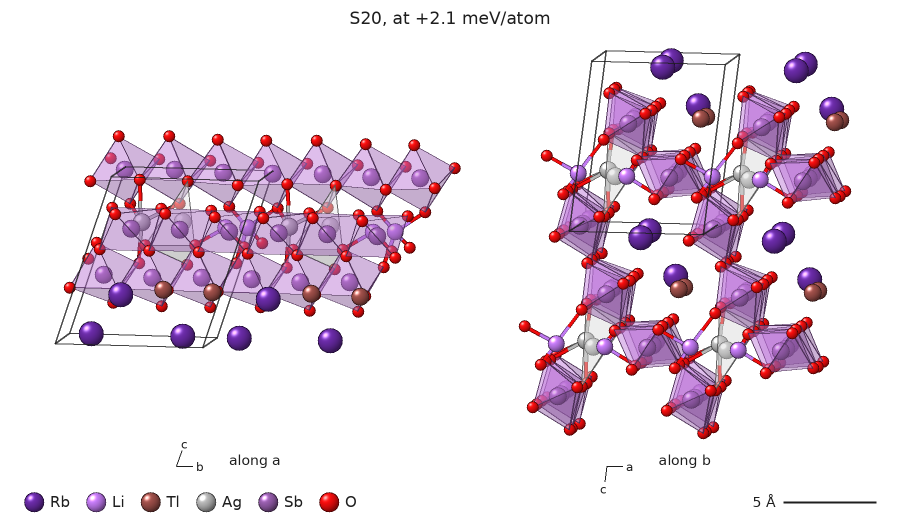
S20, at +2.1 meV/atom, seen along a (left) and along b (right), with its conventional cell outlined. Polyhedra are drawn round Ag and Sb where four to nine neighbours enclose it, and the bonds of Rb and Tl are left out.

S29, with 45 atoms in the cell that was calculated:
P1; a 8.147, b 9.043, c 9.593, α 71.7, β 88.8, γ 68.1
Rb 0.521 0.799 0.034
Rb 0.510 0.190 0.028
Rb 0.767 0.310 0.282
Li 0.007 0.959 0.652
Li 0.358 0.825 0.676
Tl 0.875 0.585 0.333
Tl 0.863 0.927 0.312
Ag 0.241 0.206 0.696
Ag 0.152 0.556 0.675
Sb 0.037 0.003 0.979
Sb 0.314 0.782 0.369
Sb 0.686 0.552 0.673
Sb 0.027 0.337 0.988
Sb 0.298 0.119 0.369
Sb 0.682 0.890 0.670
Sb 0.041 0.669 0.981
Sb 0.317 0.448 0.362
Sb 0.680 0.226 0.671
O 0.765 0.069 0.550
O 0.164 0.966 0.453
O 0.154 0.894 0.185
O 0.192 0.807 0.917
O 0.596 0.714 0.786
O 0.441 0.674 0.568
O 0.457 0.591 0.299
O 0.880 0.542 0.038
O 0.925 0.441 0.781
O 0.758 0.405 0.547
O 0.162 0.315 0.438
O 0.130 0.233 0.193
O 0.193 0.135 0.935
O 0.603 0.043 0.790
O 0.433 0.005 0.569
O 0.444 0.932 0.297
O 0.887 0.868 0.037
O 0.929 0.779 0.772
O 0.760 0.736 0.551
O 0.165 0.642 0.433
O 0.154 0.565 0.183
O 0.188 0.465 0.931
O 0.605 0.375 0.791
O 0.442 0.337 0.561
O 0.448 0.253 0.297
O 0.880 0.198 0.037
O 0.928 0.104 0.771
Rb has 7 or 8 O at 2.66–3.24 Å (uncounted ones from 3.27); Li has 3 or 4 O at 1.89–2.27 Å (uncounted ones from 2.37); Tl has 6 or 7 O at 2.59–3.03 Å; Ag has 4 O at 2.22–2.57 Å; Sb has 6 O at 1.93–2.05 Å.
Volume 13.76 Å³/atom. Energy +2.3 meV/atom.
By those neighbours, the Rb polyhedra share edges and faces with one another and form chains; no two Li share an anion; the Tl polyhedra share edges with one another and form isolated groups; no two Ag share an anion; the Sb polyhedra share corners and edges with one another and form sheets. All the bonds between cations and anions together form a three-dimensional network.

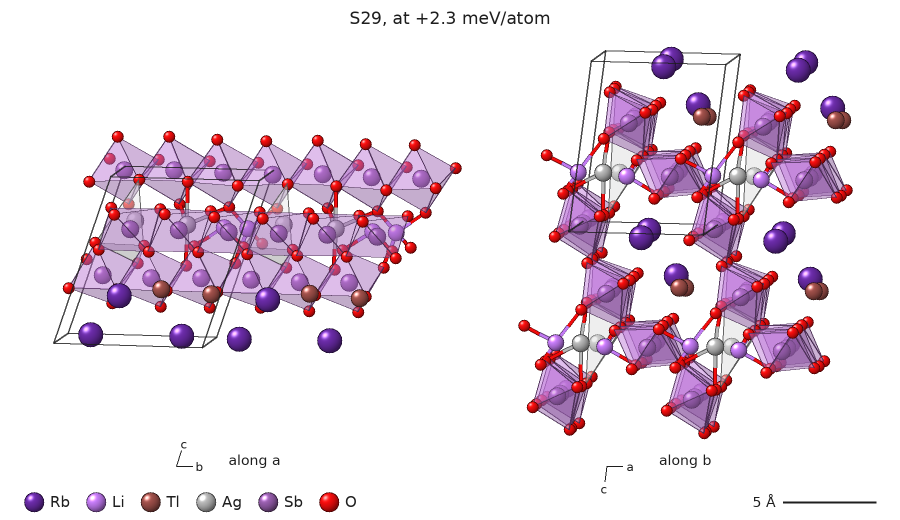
S29, at +2.3 meV/atom, seen along a (left) and along b (right), with its conventional cell outlined. Polyhedra are drawn round Ag and Sb where four to nine neighbours enclose it, and the bonds of Rb and Tl are left out.

S52, with 45 atoms in the cell that was calculated:
P1; a 8.637, b 8.938, c 9.666, α 86.9, β 79.3, γ 61.7
Rb 0.245 0.291 0.984
Rb 0.641 0.167 0.678
Rb 0.778 0.732 0.956
Li 0.027 0.973 0.747
Li 0.945 0.421 0.373
Tl 0.031 0.091 0.317
Tl 0.275 0.573 0.677
Ag 0.595 0.513 0.351
Ag 0.426 0.856 0.259
Sb 0.836 0.188 0.001
Sb 0.045 0.273 0.640
Sb 0.286 0.410 0.329
Sb 0.509 0.518 0.001
Sb 0.707 0.601 0.638
Sb 0.946 0.740 0.327
Sb 0.173 0.849 0.998
Sb 0.377 0.934 0.629
Sb 0.615 0.074 0.321
O 0.138 0.029 0.573
O 0.814 0.965 0.431
O 0.919 0.203 0.799
O 0.412 0.189 0.221
O 0.085 0.094 0.037
O 0.146 0.321 0.457
O 0.592 0.274 0.961
O 0.277 0.170 0.707
O 0.426 0.503 0.204
O 0.819 0.364 0.555
O 0.489 0.297 0.434
O 0.581 0.540 0.800
O 0.077 0.509 0.229
O 0.754 0.433 0.042
O 0.808 0.643 0.447
O 0.262 0.604 0.964
O 0.933 0.510 0.713
O 0.085 0.832 0.198
O 0.481 0.690 0.557
O 0.149 0.635 0.432
O 0.254 0.861 0.794
O 0.746 0.850 0.220
O 0.418 0.769 0.044
O 0.471 0.978 0.440
O 0.931 0.941 0.944
O 0.602 0.842 0.702
O 0.761 0.164 0.201
Rb has 6 or 7 O at 2.69–3.10 Å; Li has 4 O at 1.86–2.07 Å; Tl has 5 O at 2.44–2.98 Å (uncounted ones from 3.07); Ag has 3 O at 2.26–2.69 Å; Sb has 6 O at 1.94–2.04 Å.
Volume 14.33 Å³/atom. Energy +3.6 meV/atom.
By those neighbours, the Rb polyhedra share corners and edges with one another and form isolated groups; no two Li share an anion; no two Tl share an anion; no two Ag share an anion; the Sb polyhedra share corners and edges with one another and form sheets. All the bonds between cations and anions together form a three-dimensional network.

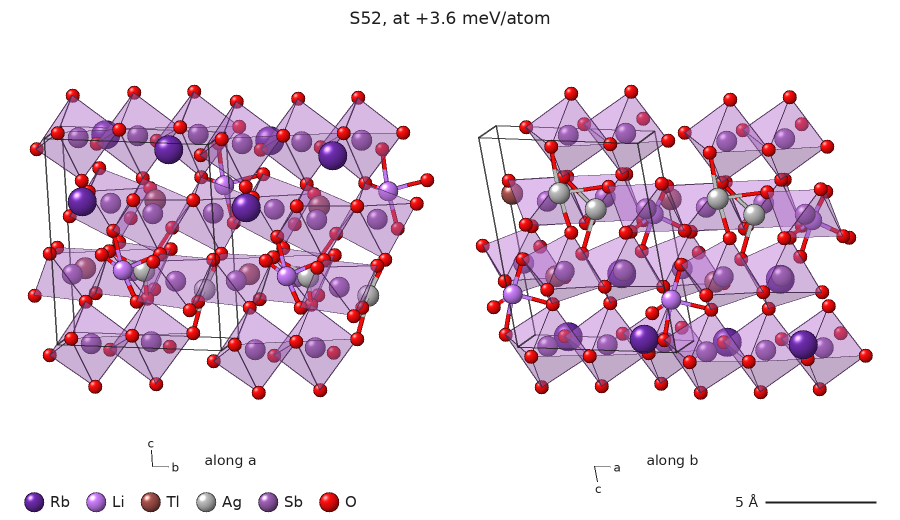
S52, at +3.6 meV/atom, seen along a (left) and along b (right), with its conventional cell outlined. Polyhedra are drawn round Sb, and the bonds of Rb and Tl are left out.

The lowest state's formation energy from the elements is -1.506 eV per atom. It lies at +100.6 meV/atom against the lowest mixture of the competing phases that were tried. At 0 K in this potential, Rb3Li2Tl2Ag2Sb9O27 is unstable against decomposition into LiSbO3, Rb2Sb4O11, TlSbO3, Ag, RbSbO3 and TlSbO4. In this potential, at 100, 200, 300 and 450 K Rb3Li2Tl2Ag2Sb9O27 is unstable, and would split into Ag, LiSbO3, Rb2Sb4O11, Tl2O3 and TlSbO3; at 600 and 750 K it is unstable, and would split into Ag, LiSbO3, Rb2Sb4O11, Rb3Sb5O14, Tl3SbO7 and TlSbO3; at 900 K it is unstable, and would split into Ag, LiSbO3, Rb3Sb5O14, TlSbO3 and O2 gas.
